# Ideal strength: V3Sn5ClO12, polymorph F1

The nominal charges in V3Sn5ClO12 are V +5, Sn +2, Cl -1 and O -2.

## Ideal strength of V3Sn5ClO12, polymorph F1

The ideal strength is the highest stress that a perfect crystal bears before it gives way. A real one fails at its flaws far sooner, but the ideal strength sets the limit, and shows which bonds go first and whether shear or tension is the easier way to fail.

This polymorph has several orderings, and the values are for one of them: F1-1, 63 atoms in Cm, standing for 93% of the weight at 300 K.

The settings and the unstrained structure are those of the elastic constants: VASP with plane waves up to 600 eV and r²SCAN+rVV10 with a Hubbard U of 2.7 eV on V's d shell (fitted to HSE06's moment), in a cell of 63 atoms with a 4×4×3 k-mesh. In this calculation the cell at rest has no gap, so every cell's levels are filled by linear tetrahedra, whether or not its distortion opens one. There is no spin–orbit coupling. The spins are in the lowest collinear order that fits this cell. A larger cell may hold a lower one. A load is applied in steps, each to the last one's relaxed cell. One strain is imposed, and the other five and the atoms relax until those stresses match the unstrained cell's, to forces under 10 meV/Å, or 20 after eight points. A relaxation starts from a guess in the open learned potential PET-OMat, where that stays near the start. That guess could break a bond too soon, so where the stress falls by over 3% straight after its highest, the step is done again without it. A load ends once its stress has fallen by about 2% from its highest, or after twelve steps or 1,200 core-hours, or at a step that doesn't settle. So only the first peak is found, which may be a slip or a change of structure rather than a fracture. The first pull is across the most widely spaced planes. The shear slides the most widely spaced planes along their shortest repeat, in one sense only. The cell keeps whatever symmetry the load leaves it, so a weaker way of failing that breaks that symmetry, or needs a larger cell, would be missed. The numbers of k-points and of points in the Fourier grids stay as they were, so along a stretch the k-mesh gets finer and the grids coarser.

For each point the listings have VASP's last cycle, its energy in eV and its stress, and then the largest force. The stress is in kbar, in the order xx, yy, zz, xy, yz, zx, and is positive in compression. In the tables it is multiplied by −0.1 and resolved on the load. It is the true stress, and the strain is the engineering one. Normal stresses first have the finite basis's offset taken off, which is 0.575 GPa, with tension positive, times the unstrained volume over the cell's own. The unstrained cell keeps a stress of 0.000 -0.004 -0.011 0.000 0.001 0.000 GPa, with tension positive and in the order xx, yy, zz, yz, xz, xy. Indices are the conventional cell's, and Cartesian directions refer to the frame that has x along a and y along b. The unstrained cell's last point was:

```
DAV:  14    -0.845674726055E+03   -0.16175E-06   -0.18490E-06 14595   0.117E-02
   1 F= -.84567473E+03 E0= -.84567473E+03  d E =0.000000E+00  mag=    15.9817
  in kB      -5.74970    -5.71192    -5.63745     0.00000    -0.00000    -0.01187
```

### The pull across (0 0 1)

In Cartesian axes the pull is along (0.00, 0.00, 1.00). Each step adds a strain of 4% to the last cell.

Step 1:

```
point 1
DAV:  46    -0.845111129285E+03   -0.25211E-05   -0.24263E-05 24735   0.247E-02
   1 F= -.84511113E+03 E0= -.84511113E+03  d E =0.000000E+00  mag=    15.9750
  in kB      -3.06662    -3.40430   -57.04648     0.00000    -0.00000    -0.16494
  largest force 98.4 meV/Å
point 2
DAV:  18    -0.845123219646E+03   -0.27435E-05   -0.95337E-06 23385   0.238E-02
   1 F= -.84512322E+03 E0= -.84512322E+03  d E =0.000000E+00  mag=    15.9762
  in kB      -5.89749    -5.78954   -58.67526     0.00000    -0.00000     0.15351
  largest force 31.2 meV/Å
point 3
DAV:  10    -0.845124014177E+03   -0.31212E-05   -0.19874E-05 28995   0.362E-02
   1 F= -.84512401E+03 E0= -.84512401E+03  d E =0.000000E+00  mag=    15.9769
  in kB      -5.69033    -5.75181   -57.97681     0.00000    -0.00000     0.21654
  largest force 15.1 meV/Å
point 4
DAV:  10    -0.845124038205E+03   -0.20659E-05   -0.14515E-05 29160   0.341E-02
   1 F= -.84512404E+03 E0= -.84512404E+03  d E =0.000000E+00  mag=    15.9768
  in kB      -5.51971    -5.54972   -57.97756     0.00000    -0.00000     0.17435
  largest force 10.2 meV/Å
point 5
DAV:   9    -0.845124101010E+03   -0.17294E-05   -0.22127E-05 30855   0.400E-02
   1 F= -.84512410E+03 E0= -.84512410E+03  d E =0.000000E+00  mag=    15.9767
  in kB      -5.68831    -5.62671   -58.07566     0.00000    -0.00000     0.26468
  largest force 10.7 meV/Å
point 6
DAV:   8    -0.845124076964E+03   -0.24471E-05   -0.19844E-05 30090   0.355E-02
   1 F= -.84512408E+03 E0= -.84512408E+03  d E =0.000000E+00  mag=    15.9765
  in kB      -5.57896    -5.47003   -57.99743     0.00000    -0.00000     0.26926
  largest force 12.2 meV/Å
point 7
DAV:   7    -0.845124154215E+03   -0.16995E-05   -0.16217E-05 29355   0.386E-02
   1 F= -.84512415E+03 E0= -.84512415E+03  d E =0.000000E+00  mag=    15.9767
  in kB      -5.72339    -5.66952   -58.10620     0.00000    -0.00000     0.22595
  largest force 13.1 meV/Å
point 8
DAV:   7    -0.845124115595E+03   -0.25049E-05   -0.14189E-05 26880   0.405E-02
   1 F= -.84512412E+03 E0= -.84512412E+03  d E =0.000000E+00  mag=    15.9768
  in kB      -5.47489    -5.44365   -57.90780     0.00000    -0.00000     0.17588
  largest force 7.7 meV/Å
```

The last point's cell, positions and forces are:

```
  volume of cell :      842.71
      direct lattice vectors                 reciprocal lattice vectors
     7.048990386  4.656898460 -0.025124303     0.071025206  0.107367598  0.026109978
     7.048990386 -4.656898460 -0.025124303     0.071025206 -0.107367598  0.026109978
     4.724836446 -0.000000000-12.852652807    -0.000277679  0.000000000 -0.077907029

 POSITION                                       TOTAL-FORCE (eV/Angst)
 -----------------------------------------------------------------------------------
     10.89087     -1.57723    -10.03656        -0.000701     -0.000682     -0.001074
      9.80051     -1.58083     -2.67094         0.001859     -0.000172      0.003450
     12.14215     -1.50403     -4.48354         0.003754      0.001443      0.001274
     11.79869     -1.48551     -7.55950        -0.002399      0.001907      0.001542
     10.30974     -0.00481     -0.53958         0.000905      0.000000      0.002268
     10.34747     -0.00481    -12.53682        -0.000858      0.000000     -0.000194
      7.88453     -1.56583     -0.87533        -0.000005      0.000244     -0.001428
      7.53461     -0.00481     -3.41498         0.004183      0.000000      0.002249
     12.73872     -3.17058    -11.37369        -0.001046     -0.001095     -0.002779
      6.92320      1.58877     -5.95103        -0.004743      0.000083     -0.001737
      6.47530      1.55000     -8.64431        -0.002154     -0.000274     -0.001054
     12.37175     -0.00481     -2.29111         0.003299      0.000000      0.001547
      3.91625     -0.00481    -10.02702         0.000785     -0.000000     -0.003468
      2.74036     -0.00481     -2.52080         0.001176      0.000000      0.000663
      5.08067     -0.00481     -4.49865         0.002175      0.000000      0.002395
      4.66412     -0.00481     -7.40576        -0.002276      0.000000      0.000384
      3.25592      1.56370     -0.39789         0.000135     -0.000070      0.000710
     10.39138     -3.19083    -12.50864        -0.000383      0.000040      0.000839
      0.74253     -0.00481     -0.73033        -0.000214     -0.000000     -0.002055
      7.46260     -3.19787     -3.35483         0.003942     -0.000126      0.000925
     12.73872      3.16096    -11.37369        -0.001046      0.001095     -0.002779
      6.92320     -1.59839     -5.95103        -0.004743     -0.000083     -0.001737
      6.47530     -1.55962     -8.64431        -0.002154      0.000274     -0.001054
      5.27878      1.50597     -2.15102         0.003671      0.000332     -0.000547
     10.89087      1.56761    -10.03656        -0.000701      0.000682     -0.001074
      9.80051      1.57121     -2.67094         0.001859      0.000172      0.003450
     12.14215      1.49441     -4.48354         0.003754     -0.001443      0.001274
     11.79869      1.47589     -7.55950        -0.002399     -0.001907      0.001542
      3.25592     -1.57332     -0.39789         0.000135      0.000070      0.000710
     10.39138      3.18121    -12.50864        -0.000383     -0.000040      0.000839
      7.88453      1.55621     -0.87533        -0.000005     -0.000244     -0.001428
      7.46260      3.18825     -3.35483         0.003942      0.000126      0.000925
     12.68466     -0.00481    -11.12824        -0.000944     -0.000000     -0.004021
     13.90101     -0.00481     -5.83721        -0.005211      0.000000      0.000415
     13.64043     -0.00481     -8.61445        -0.002410      0.000000      0.001363
      5.27878     -1.51559     -2.15102         0.003671     -0.000332     -0.000547
      9.12444     -0.00481     -7.84441        -0.000455      0.000000      0.001406
      9.06056     -3.10961     -7.80751        -0.002662      0.000922      0.000646
      9.06056      3.09999     -7.80751        -0.002662     -0.000922      0.000646
     13.37511     -0.00481     -4.10495        -0.003282     -0.000000     -0.006457
      8.70787     -0.00481     -1.78935         0.002086      0.000000      0.001485
     11.63737     -0.00481     -8.97798         0.007582     -0.000000      0.001399
      4.34418     -0.00481     -1.22933         0.000608     -0.000000      0.000069
     13.68686      1.53828     -7.24219         0.003835      0.002290     -0.004722
      8.68796     -3.10295     -1.75916        -0.003324     -0.001807     -0.000094
      4.61063     -0.00481    -12.05471        -0.006926      0.000000      0.000904
     13.68686     -1.54790     -7.24219         0.003835     -0.002290     -0.004722
      8.68796      3.09333     -1.75916        -0.003324      0.001807     -0.000094
     11.45088     -1.55480     -1.31240        -0.000505     -0.000018      0.000114
      7.71496      1.53671    -10.93071         0.001891      0.000070     -0.000145
      6.76546     -0.00481     -7.25429        -0.000485     -0.000000     -0.000449
     11.56403     -1.58349    -11.99257        -0.001170      0.000651      0.000657
     10.10360     -1.54370     -4.79851         0.001695     -0.000048      0.001267
      7.71496     -1.54633    -10.93071         0.001891     -0.000070     -0.000145
      6.29966      1.57678     -3.94132        -0.000048      0.001005      0.000367
      3.00545     -0.00481     -4.68292        -0.000774      0.000000      0.000252
     11.41646     -3.09615     -8.79900        -0.002148     -0.000297      0.002095
     11.45088      1.54518     -1.31240        -0.000505      0.000018      0.000114
     14.73750     -0.00481    -10.49879         0.002047     -0.000000     -0.000767
      6.29966     -1.58640     -3.94132        -0.000048     -0.001005      0.000367
     11.56403      1.57387    -11.99257        -0.001170     -0.000651      0.000657
     10.10360      1.53408     -4.79851         0.001695      0.000048      0.001267
     11.41646      3.08653     -8.79900        -0.002148      0.000297      0.002095
 -----------------------------------------------------------------------------------
    total drift:                               -0.006532      0.000247     -0.012487
```

Step 2:

```
point 1
DAV:  49    -0.843371272651E+03   -0.25996E-05   -0.10018E-05 20445   0.259E-02
   1 F= -.84337127E+03 E0= -.84337127E+03  d E =0.000000E+00  mag=    16.4431
  in kB      -4.62730    -4.56335   -88.66496    -0.00000     0.00000     2.12764
  largest force 677.0 meV/Å
point 2
DAV:  29    -0.843470110427E+03   -0.14326E-05   -0.10883E-05 23415   0.234E-02
   1 F= -.84347011E+03 E0= -.84347011E+03  d E =0.000000E+00  mag=    16.5654
  in kB      -4.26540    -5.87432   -86.08364     0.00000     0.00000     0.04265
  largest force 197.3 meV/Å
point 3
DAV:  23    -0.843477499085E+03   -0.30473E-05   -0.17523E-05 22395   0.260E-02
   1 F= -.84347750E+03 E0= -.84347750E+03  d E =0.000000E+00  mag=    16.5742
  in kB      -5.48611    -5.42849   -86.32203     0.00000     0.00000    -0.10114
  largest force 62.6 meV/Å
point 4
DAV:  14    -0.843479094299E+03   -0.26391E-05   -0.10834E-05 26145   0.213E-02
   1 F= -.84347909E+03 E0= -.84347909E+03  d E =0.000000E+00  mag=    16.5705
  in kB      -5.56916    -5.48365   -86.93897    -0.00000     0.00000     0.16718
  largest force 35.6 meV/Å
point 5
DAV:   8    -0.843479807191E+03   -0.17283E-05   -0.79320E-06 25545   0.298E-02
   1 F= -.84347981E+03 E0= -.84347981E+03  d E =0.000000E+00  mag=    16.5703
  in kB      -5.31939    -5.27798   -86.79289    -0.00000     0.00000     0.29151
  largest force 26.4 meV/Å
point 6
DAV:   8    -0.843480260850E+03   -0.14292E-05   -0.93520E-06 25590   0.293E-02
   1 F= -.84348026E+03 E0= -.84348026E+03  d E =0.000000E+00  mag=    16.5693
  in kB      -5.80909    -5.69153   -87.39128    -0.00000     0.00000     0.32879
  largest force 29.7 meV/Å
point 7
DAV:  12    -0.843480068476E+03    0.14246E-06   -0.38386E-06 22695   0.223E-02
   1 F= -.84348007E+03 E0= -.84348007E+03  d E =0.000000E+00  mag=    16.5647
  in kB      -5.77285    -5.65759   -87.87745    -0.00000     0.00000     0.40472
  largest force 47.0 meV/Å
point 8
DAV:  11    -0.843480740150E+03    0.19309E-05   -0.71545E-06 25425   0.298E-02
   1 F= -.84348074E+03 E0= -.84348074E+03  d E =0.000000E+00  mag=    16.5675
  in kB      -5.53943    -5.42401   -87.35744    -0.00000     0.00000     0.30716
  largest force 22.6 meV/Å
point 9
DAV:  48    -0.843480730510E+03   -0.23559E-05   -0.61605E-06 19410   0.187E-02
   1 F= -.84348073E+03 E0= -.84348073E+03  d E =0.000000E+00  mag=    16.5675
  in kB      -5.55990    -5.43441   -87.33221     0.00000     0.00000     0.32678
  largest force 21.3 meV/Å
point 10
DAV:  10    -0.843480809323E+03   -0.75784E-06   -0.79186E-06 25380   0.302E-02
   1 F= -.84348081E+03 E0= -.84348081E+03  d E =0.000000E+00  mag=    16.5659
  in kB      -5.55354    -5.53884   -87.49324     0.00000     0.00000     0.34786
  largest force 39.1 meV/Å
point 11
DAV:   8    -0.843480851390E+03   -0.29443E-05   -0.29018E-05 32445   0.433E-02
   1 F= -.84348085E+03 E0= -.84348085E+03  d E =0.000000E+00  mag=    16.5673
  in kB      -5.61437    -5.58789   -87.48135     0.00000     0.00000     0.25564
  largest force 13.9 meV/Å
```

The last point's cell, positions and forces are:

```
  volume of cell :      861.13
      direct lattice vectors                 reciprocal lattice vectors
     6.969412273  4.628722901 -0.084635512     0.072054232  0.108021156  0.025706095
     6.969412273 -4.628722901 -0.084635512     0.072054232 -0.108021156  0.025706095
     4.782398576  0.000000000-13.405071938    -0.000909857 -0.000000000 -0.074923231

 POSITION                                       TOTAL-FORCE (eV/Angst)
 -----------------------------------------------------------------------------------
     10.99086     -1.52435    -10.52595         0.001013      0.000163      0.000427
      9.68956     -1.61060     -2.81731        -0.000009      0.001099     -0.001434
     11.97801     -1.48889     -4.74878         0.000274     -0.000066      0.000293
     11.66204     -1.52206     -7.91040         0.000327      0.002313     -0.001515
     10.25204     -0.00478     -0.75354        -0.000638     -0.000000      0.002090
     10.37412     -0.00478    -13.14243        -0.001059      0.000000     -0.000140
      7.78030     -1.55991     -1.00549         0.000463     -0.000444      0.001982
      7.46928     -0.00478     -3.60241        -0.000559      0.000000     -0.001505
     12.82141     -3.10699    -11.97021        -0.000306     -0.001194      0.000182
      6.85563      1.58025     -6.18843         0.000004      0.000469     -0.000741
      6.46943      1.54178     -8.89369        -0.000147      0.000008     -0.001504
     12.27475     -0.00478     -2.52996         0.000651     -0.000000      0.000505
      4.04150     -0.00478    -10.46602         0.001585     -0.000000     -0.001365
      2.74877     -0.00478     -2.64575        -0.001759      0.000000      0.000634
      5.00155     -0.00478     -4.71733        -0.000099      0.000000     -0.000568
      4.59252     -0.00478     -7.77571         0.001703     -0.000000     -0.001498
      3.27552      1.54774     -0.49105        -0.000914      0.000039     -0.000869
     10.38425     -3.09929    -13.11802         0.000492     -0.000897      0.000237
      0.80481     -0.00478     -0.83881        -0.003833      0.000000      0.001997
      7.39335     -3.18308     -3.58510         0.001686     -0.000467      0.000611
     12.82141      3.09743    -11.97021        -0.000306      0.001194      0.000182
      6.85563     -1.58982     -6.18843         0.000004     -0.000469     -0.000741
      6.46943     -1.55134     -8.89369        -0.000147     -0.000008     -0.001504
      5.24142      1.49106     -2.34109        -0.000160      0.000209     -0.000483
     10.99086      1.51479    -10.52595         0.001013     -0.000163      0.000427
      9.68956      1.60103     -2.81731        -0.000009     -0.001099     -0.001434
     11.97801      1.47933     -4.74878         0.000274      0.000066      0.000293
     11.66204      1.51250     -7.91040         0.000327     -0.002313     -0.001515
      3.27552     -1.55731     -0.49105        -0.000914     -0.000039     -0.000869
     10.38425      3.08972    -13.11802         0.000492      0.000897      0.000237
      7.78030      1.55034     -1.00549         0.000463      0.000444      0.001982
      7.39335      3.17352     -3.58510         0.001686      0.000467      0.000611
     12.83730     -0.00478    -11.94305         0.000859     -0.000000      0.001425
     13.75108     -0.00478     -6.16255         0.000126     -0.000000      0.002499
     13.40310     -0.00478     -9.04368         0.004635     -0.000000      0.000400
      5.24142     -1.50062     -2.34109        -0.000160     -0.000209     -0.000483
      9.12558     -0.00478     -7.95242         0.000603     -0.000000     -0.000796
      8.95032     -3.07931     -8.35864         0.006596     -0.001330      0.008897
      8.95032      3.06974     -8.35864         0.006596      0.001330      0.008897
     13.23366     -0.00478     -4.41245        -0.013822      0.000000     -0.001740
      8.59789     -0.00478     -1.90190        -0.004373      0.000000     -0.001611
     11.38052     -0.00478     -9.20894         0.008729     -0.000000     -0.000309
      4.37591     -0.00478     -1.35562        -0.001998     -0.000000      0.005093
     13.54532      1.54073     -7.59274         0.009091      0.001440     -0.001300
      8.55411     -3.12462     -1.89262        -0.005345      0.002938      0.002579
      4.66542     -0.00478    -12.50390        -0.001898      0.000000     -0.000776
     13.54532     -1.55030     -7.59274         0.009091     -0.001440     -0.001300
      8.55411      3.11505     -1.89262        -0.005345     -0.002938      0.002579
     11.40039     -1.54438     -1.49365        -0.000786      0.000670     -0.000398
      7.88125      1.57030    -11.73315        -0.000616     -0.000655     -0.001302
      6.68079     -0.00478     -7.52482         0.000408     -0.000000      0.002504
     11.62805     -1.56356    -12.56549         0.000107      0.001258     -0.001687
      9.92771     -1.53419     -4.92794        -0.004070     -0.002782     -0.005023
      7.88125     -1.57987    -11.73315        -0.000616      0.000655     -0.001302
      6.23303      1.56792     -4.16453        -0.001791     -0.001614     -0.001196
      2.92027     -0.00478     -4.77708        -0.002207      0.000000     -0.005608
     11.38431     -3.07544     -9.25963         0.000212      0.000845      0.000884
     11.40039      1.53481     -1.49365        -0.000786     -0.000670     -0.000398
     14.61346     -0.00478    -10.79999         0.000706     -0.000000      0.001489
      6.23303     -1.57749     -4.16453        -0.001791      0.001614     -0.001196
     11.62805      1.55400    -12.56549         0.000107     -0.001258     -0.001687
      9.92771      1.52462     -4.92794        -0.004070      0.002782     -0.005023
     11.38431      3.06588     -9.25963         0.000212     -0.000845      0.000884
 -----------------------------------------------------------------------------------
    total drift:                                0.002373      0.000022     -0.010098
```

The table follows the longest of each kind of bond that the unstrained crystal has, which are the contacts within 1.2 times an atom's nearest distance and under 1 Å longer than the sum of the covalent radii, or else under 1.1 times that sum, counting only a cation's distances to anions. Together, the steps are:

| strain (%) | stress (GPa) | energy (meV/atom) | volume (Å³/atom) | space group | cell's moment (μB) | largest atom's moment (μB) | longest Sn–Cl (Å) | longest Sn–O (Å) | longest V–Cl (Å) | longest V–O (Å) |
| --- | --- | --- | --- | --- | --- | --- | --- | --- | --- | --- |
| 0.00 | -0.011 | 0.00 | 13.141 | Cm | 15.98 | 1.40 | 2.544 | 2.425 | 2.767 | 2.315 |
| 4.00 | 5.226 | 8.74 | 13.376 | Cm | 15.98 | 1.41 | 2.556 | 2.601 | 2.757 | 2.392 |
| 8.17 | 8.195 | 34.82 | 13.669 | Cm | 16.57 | 1.46 | 2.595 | 3.171 | 2.581 | 3.098 |

In the relaxed steps the other five stresses stay within 0.017 GPa of the unstrained cell's. The first step's rise in stress over its strain is 130.9 GPa, where the elastic tensor, calculated separately, gives 121.3 for a very small one. The work of a step is the mean of stress times volume at its two ends, times its logarithmic strain, summed over the components. Up to step 2 that comes to 30.8 meV per atom, against a rise in energy of 34.8.

The stress was at its highest in the last relaxed step, and the next step did not finish, so that stress, 8.20 GPa at a strain of 8.2%, is only a lower bound on this path's strength.

### The shear on (0 0 −1) along [1 −1 0]

In Cartesian axes the plane's normal is (0.00, 0.00, -1.00), and the side that it faces slides along (0.84, -0.55, 0.00). Each step adds a strain of 5.3% to the last cell.

Step 1:

```
point 1
DAV:  40    -0.845347622705E+03   -0.25498E-05   -0.16702E-05 36225   0.287E-02
   1 F= -.84534762E+03 E0= -.84534762E+03  d E =0.000000E+00  mag=    15.9794
  in kB      -6.17065    -5.80070    -4.43214     0.19901   -11.05716    16.28810
  largest force 132.5 meV/Å
point 2
DAV:  26    -0.845357523811E+03   -0.25602E-05   -0.12422E-05 40845   0.222E-02
   1 F= -.84535752E+03 E0= -.84535752E+03  d E =0.000000E+00  mag=    15.9797
  in kB      -6.09401    -6.08877    -6.25297     0.05338   -12.09698    18.70391
  largest force 59.0 meV/Å
point 3
DAV:  21    -0.845363500241E+03   -0.17464E-05   -0.78121E-06 28365   0.225E-02
   1 F= -.84536350E+03 E0= -.84536350E+03  d E =0.000000E+00  mag=    15.9796
  in kB      -5.85052    -5.65226    -5.24293    -0.03631   -11.66431    17.84238
  largest force 20.8 meV/Å
point 4
DAV:  16    -0.845363675634E+03   -0.17607E-05   -0.12160E-05 34635   0.185E-02
   1 F= -.84536368E+03 E0= -.84536368E+03  d E =0.000000E+00  mag=    15.9797
  in kB      -5.86438    -5.67096    -5.44129     0.10036   -11.65348    17.69928
  largest force 11.7 meV/Å
point 5
DAV:   8    -0.845363704258E+03   -0.11673E-05   -0.85360E-06 36435   0.263E-02
   1 F= -.84536370E+03 E0= -.84536370E+03  d E =0.000000E+00  mag=    15.9797
  in kB      -5.88819    -5.72020    -5.50064    -0.00237   -11.61813    17.78472
  largest force 11.4 meV/Å
point 6
DAV:  44    -0.845363708768E+03   -0.22971E-05   -0.21746E-05 37440   0.234E-02
   1 F= -.84536371E+03 E0= -.84536371E+03  d E =0.000000E+00  mag=    15.9796
  in kB      -5.88885    -5.70757    -5.51905     0.07970   -11.67366    17.79666
  largest force 2.7 meV/Å
```

The last point's cell, positions and forces are:

```
  volume of cell :      831.51
      direct lattice vectors                 reciprocal lattice vectors
     7.147962300  4.676054000 -0.013030700     0.069964586  0.106981007  0.027104016
     7.154718700 -4.686645700  0.029705800     0.069800317 -0.106608842  0.032333723
     5.278967500 -0.307948400-12.411302800     0.000093607 -0.000367483 -0.080522786

 POSITION                                       TOTAL-FORCE (eV/Angst)
 -----------------------------------------------------------------------------------
     11.42502     -1.83653     -9.66927         0.000115     -0.000407      0.000401
     10.00907     -1.63774     -2.56306        -0.000750      0.001169      0.000354
     12.46262     -1.61010     -4.30712        -0.000010      0.000428     -0.000184
     12.30590     -1.70508     -7.22427         0.000155     -0.000612      0.000781
     10.48682     -0.03695     -0.41983        -0.000218      0.000328      0.000274
     10.99021     -0.32172    -12.09600         0.000210      0.000754     -0.000481
      8.06177     -1.59823     -0.81312         0.000133     -0.001570      0.000533
      7.70600     -0.07682     -3.24196         0.000681     -0.000543      0.000143
     13.35581     -3.47686    -10.91000         0.000222     -0.000081      0.000310
      7.30538      1.44950     -5.68698        -0.000032     -0.000305      0.000681
      6.89787      1.36257     -8.33230         0.000020      0.000328      0.000902
     12.55870     -0.05248     -2.16453        -0.000359     -0.000412     -0.000537
      4.35320     -0.24712     -9.71079         0.000592     -0.000475      0.000709
      2.83712     -0.04480     -2.45877        -0.001813      0.000294      0.000605
      5.30136     -0.08656     -4.35785        -0.000601     -0.000278      0.000430
      5.07001     -0.22087     -7.12747        -0.000499      0.000198     -0.000717
      3.31990      1.55543     -0.34676        -0.000481     -0.000364     -0.000066
     11.05065     -3.52964    -12.04978        -0.000968     -0.000534      0.000214
      0.81169     -0.02968     -0.71340         0.000094     -0.000044      0.000514
      7.62886     -3.29187     -3.16095         0.000363     -0.000292     -0.000311
     13.33569      2.87214    -10.91691         0.000964      0.000228     -0.000638
      7.31015     -1.75509     -5.66902         0.000166      0.000724      0.000888
      6.91798     -1.75997     -8.32395        -0.000486     -0.000505      0.000773
      5.37301      1.46640     -2.04272        -0.000482      0.000619     -0.000501
     11.41868      1.30680     -9.68568         0.000716      0.000279      0.000419
     10.00430      1.52402     -2.57208         0.000315      0.001178     -0.000353
     12.46412      1.41982     -4.34333         0.000189     -0.000775     -0.000153
     12.32210      1.27151     -7.25931         0.000234      0.000453      0.000231
      3.32992     -1.60117     -0.33836        -0.000164      0.000553      0.000686
     11.04015      2.89773    -12.08358         0.000008      0.000100     -0.000355
      8.05441      1.52897     -0.82170         0.001314     -0.000724     -0.000607
      7.62041      3.13641     -3.18404        -0.000901      0.000027      0.000211
     13.27265     -0.29402    -10.67652         0.000855     -0.000066     -0.000590
     14.34112     -0.15149     -5.55544        -0.000424      0.000457     -0.000543
     14.19968     -0.21057     -8.24704        -0.000358     -0.000642     -0.002290
      5.38981     -1.57784     -2.03383         0.000270      0.000371      0.000211
      9.54244     -0.19926     -7.58253        -0.000429     -0.000129     -0.000048
      9.51999     -3.32147     -7.52862        -0.000150      0.000694      0.000676
      9.52308      2.91783     -7.57436        -0.000271     -0.000817     -0.000285
     13.66710     -0.09196     -3.87475         0.000684     -0.000966      0.000708
      8.90701     -0.05224     -1.69426        -0.000011      0.000320     -0.000444
     12.20795     -0.24429     -8.65630         0.000113     -0.000053      0.000332
      4.41237     -0.03632     -1.16263         0.000518     -0.000733     -0.000473
     14.20695      1.35890     -6.92650         0.000157     -0.000227     -0.000140
      8.88860     -3.16551     -1.64906        -0.000816     -0.000057     -0.000977
      5.14979     -0.30244    -11.64868        -0.001442     -0.000877     -0.000414
     14.19768     -1.73327     -6.91696         0.000179      0.000153      0.000471
      8.88613      3.07084     -1.67131        -0.000995     -0.000088     -0.000328
     11.62287     -1.60028     -1.21052        -0.000878      0.000498      0.001284
      8.22510      1.27329    -10.48320         0.000352      0.000557     -0.001751
      7.17876     -0.17718     -6.95593        -0.000465      0.000022     -0.000593
     12.19254     -1.89721    -11.57367        -0.001991      0.001229      0.001086
     10.43006     -1.64803     -4.67640        -0.000119     -0.000037      0.000508
      8.20888     -1.81964    -10.42207         0.000083     -0.000036     -0.000325
      6.49405      1.50441     -3.76201         0.000791     -0.000564      0.000201
      3.22703     -0.09666     -4.59381        -0.000267      0.000116      0.000330
     11.93769     -3.34500     -8.44009         0.001450      0.000378     -0.001119
     11.62044      1.51519     -1.21522         0.002466      0.001062      0.000288
     15.35619     -0.27593    -10.13255         0.000099     -0.000206     -0.000542
      6.49321     -1.67545     -3.75058        -0.000723     -0.000194      0.001020
     12.18415      1.27853    -11.58988         0.001663      0.000867     -0.000153
     10.42558      1.44431     -4.68330         0.000241     -0.000507     -0.000538
     11.94592      2.86577     -8.49508         0.000692     -0.000263     -0.000717
 -----------------------------------------------------------------------------------
    total drift:                               -0.007940      0.007071     -0.009065
```

The table follows the longest of each kind of bond that the unstrained crystal has, which are the contacts within 1.2 times an atom's nearest distance and under 1 Å longer than the sum of the covalent radii, or else under 1.1 times that sum, counting only a cation's distances to anions. Together, the steps are:

| strain (%) | stress (GPa) | energy (meV/atom) | volume (Å³/atom) | space group | cell's moment (μB) | largest atom's moment (μB) | longest Sn–Cl (Å) | longest Sn–O (Å) | longest V–Cl (Å) | longest V–O (Å) |
| --- | --- | --- | --- | --- | --- | --- | --- | --- | --- | --- |
| 0.00 | -0.001 | 0.00 | 13.141 | Cm | 15.98 | 1.40 | 2.544 | 2.425 | 2.767 | 2.315 |
| 5.33 | 2.128 | 4.94 | 13.199 | P1 | 15.98 | 1.40 | 2.592 | 2.529 | 2.874 | 2.284 |

In the relaxed steps the other five stresses stay within 0.005 GPa of the unstrained cell's. The first step's rise in stress over its strain is 39.9 GPa, where the elastic tensor, calculated separately, gives 46.5 for a very small one. The work of a step is the mean of stress times volume at its two ends, times its logarithmic strain, summed over the components. Up to step 1 that comes to 4.7 meV per atom, against a rise in energy of 4.9.

The stress was at its highest in the last relaxed step, and the next step did not finish, so that stress, 2.13 GPa at a strain of 5.3%, is only a lower bound on this path's strength.

### All the loads

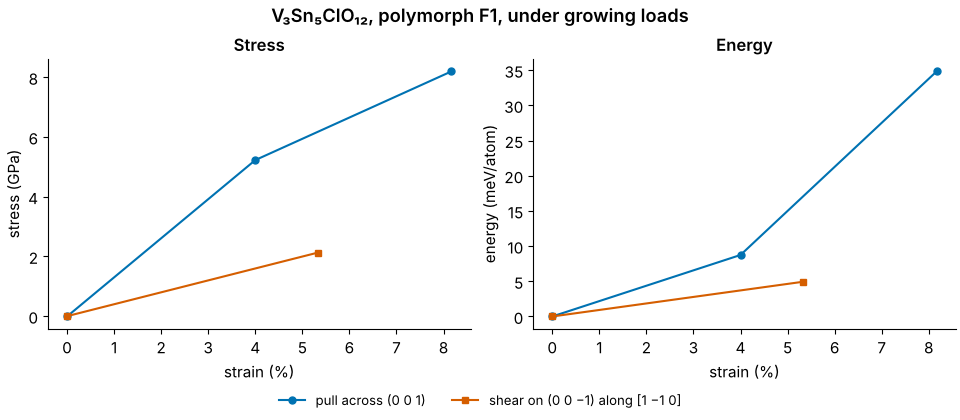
The stress (left) and the energy (right) of polymorph F1 along each load, with the other strains and the atoms relaxed at every step. A curve that ends without a peak gives only a lower bound on its strength.

These strengths are for a perfect crystal at 0 K, with its symmetry kept, and along these loads alone. The weakest direction may be another, and vibrations and flaws would lower them all. Their ranges come from the steps' size alone, and leave out the k-mesh and the functional's error.
